# Bound pairs of defects: NaZn6Cu6Ag5I24, polymorph F2

The nominal charges in NaZn6Cu6Ag5I24 are Na +1, Zn +2, Cu +1, Ag +1 and I -1.

Defects of opposite charge attract, and two antisites that undo each other can sit side by side. So the cheapest neutral exchanges or pairs of vacancies were put in one cell and relaxed, the first on its chosen site and the second on the nearest site of its kind. A vacancy near its own interstitial wasn't tried. Such a pair may heal, but where it doesn't it can be much cheaper than the two apart. Such a cell is neutral, but its dipole still meets its images. That is taken away as for two point charges, of the size that the two have when apart, in the static permittivity, and half of it joins the error bar, taken at their nominal charges if those are larger.

The supercell of 84 atoms, the settings of VASP's r²SCAN+rVV10, the formation energy and the crystal's chemical potentials are those of the native point defects. There the perfect cell's energy was −1653.2323 eV, and HSE06's band edges gave E_v = 2.133 eV and a gap of 3.04 eV.

## The Ag-on-Cu antisite with the Cu-on-Ag antisite

The two sites are 4.34 Å apart in the perfect crystal. VASP printed this energy after each step of the relaxation, in eV, and then these last iterations.

```
   1 F= -.16524551E+04 E0= -.16524551E+04  d E =-.130670E-31
   1 F= -.16532156E+04 E0= -.16532156E+04  d E =-.165322E+04
   2 F= -.16532518E+04 E0= -.16532518E+04  d E =-.165325E+04
   3 F= -.16532626E+04 E0= -.16532626E+04  d E =-.165326E+04
   4 F= -.16532665E+04 E0= -.16532665E+04  d E =-.165327E+04
   5 F= -.16532678E+04 E0= -.16532678E+04  d E =-.165327E+04
   6 F= -.16532699E+04 E0= -.16532699E+04  d E =-.165327E+04
   7 F= -.16532700E+04 E0= -.16532700E+04  d E =-.165327E+04
   8 F= -.16532715E+04 E0= -.16532715E+04  d E =-.165327E+04
   9 F= -.16532712E+04 E0= -.16532712E+04  d E =-.165327E+04
  10 F= -.16532723E+04 E0= -.16532723E+04  d E =-.165327E+04
  11 F= -.16532721E+04 E0= -.16532721E+04  d E =-.165327E+04
   1 F= -.16532726E+04 E0= -.16532726E+04  d E =-.357152E-34

       N       E                     dE             d eps       ncg     rms          rms(c)
DAV:   1    -0.165329626081E+04   -0.16533E+04   -0.21953E+00   915   0.302E+00    0.220E+00
DAV:   2    -0.165327954309E+04    0.16718E-01   -0.13627E-01  1020   0.151E+00    0.654E-01
DAV:   3    -0.165327277995E+04    0.67631E-02   -0.27750E-02  1050   0.610E-01    0.406E-01
DAV:   4    -0.165327223866E+04    0.54129E-03   -0.15861E-02  1140   0.522E-01    0.155E-01
DAV:   5    -0.165327263495E+04   -0.39629E-03   -0.45765E-03  1065   0.275E-01    0.224E-01
DAV:   6    -0.165327260138E+04    0.33567E-04   -0.39561E-04   525   0.103E-01
   1 F= -.16532726E+04 E0= -.16532726E+04  d E =-.357152E-34

  free  energy   TOTEN  =     -1653.27260138 eV
  energy  without entropy=    -1653.27260138  energy(sigma->0) =    -1653.27260138
```

With the other k-point the same atoms gave this.

```
   1 F= -.16532247E+04 E0= -.16532247E+04  d E =-.500309E-11
```

Among the native defects, the two relaxed states gave these values.

| State | E_defect − E_perfect (eV) | Far atoms' constant (V) | E_corr (eV) | E_f against the pure elements, at E_F = 0 (eV) |
|---|---|---|---|---|
| Ag-on-Cu antisite at 0 | −10.690 | 0.000 | 0.000 | −0.18 |
| Cu-on-Ag antisite at 0 | 10.651 | 0.000 | 0.000 | 0.14 |

The pair's cell lies −1653.2726 − (−1653.2323) = −0.040 eV from the perfect one, and its largest force ended at 0.018 eV/Å. The relaxation and the second sampling of k took 18 min of wall time on 60 CPU cores. Far apart the two are cheapest at charges 0 and 0, where they cost (−10.690) + (0.000) + (10.651) + (0.000) = −0.039 eV, counting each one's difference and its correction. Their binding energy is −0.039 − (−0.040) = 0.00 ± 0.01 eV, where a positive value means that they attract. The error bar covers the k-points, the corrections and the three relaxations, and leaves out strain between images and the functional. An exchange adds and removes nothing, so the pair costs −0.04 eV under any conditions.

## The Ag-on-Na antisite with the Na-on-Ag antisite

The two sites are 4.28 Å apart in the perfect crystal. VASP printed this energy after each step of the relaxation, in eV, and then these last iterations.

```
   1 F= -.16528877E+04 E0= -.16528877E+04  d E =-.102181E-31
   1 F= -.16531374E+04 E0= -.16531374E+04  d E =-.165314E+04
   2 F= -.16531732E+04 E0= -.16531732E+04  d E =-.165317E+04
   3 F= -.16531792E+04 E0= -.16531792E+04  d E =-.165318E+04
   4 F= -.16531816E+04 E0= -.16531816E+04  d E =-.165318E+04
   5 F= -.16531835E+04 E0= -.16531835E+04  d E =-.165318E+04
   6 F= -.16531607E+04 E0= -.16531607E+04  d E =-.165316E+04
   7 F= -.16531842E+04 E0= -.16531842E+04  d E =-.165318E+04
   8 F= -.16531850E+04 E0= -.16531850E+04  d E =-.165319E+04
   1 F= -.16531843E+04 E0= -.16531843E+04  d E =-.207144E-31

       N       E                     dE             d eps       ncg     rms          rms(c)
...
DAV:   4    -0.165318258439E+04    0.44685E-02   -0.86017E-02  1155   0.159E+00    0.421E-01
DAV:   5    -0.165318469217E+04   -0.21078E-02   -0.38716E-02  1095   0.118E+00    0.565E-01
DAV:   6    -0.165318456146E+04    0.13071E-03   -0.43522E-03  1065   0.341E-01    0.404E-01
DAV:   7    -0.165318433716E+04    0.22430E-03   -0.71891E-04   630   0.233E-01    0.252E-01
DAV:   8    -0.165318428408E+04    0.53079E-04   -0.25877E-03  1080   0.212E-01    0.162E-01
DAV:   9    -0.165318425499E+04    0.29090E-04   -0.33026E-04   450   0.102E-01
   1 F= -.16531843E+04 E0= -.16531843E+04  d E =-.207144E-31

  free  energy   TOTEN  =     -1653.18425499 eV
  energy  without entropy=    -1653.18425499  energy(sigma->0) =    -1653.18425499
```

With the other k-point the same atoms gave this.

```
   1 F= -.16531324E+04 E0= -.16531324E+04  d E =-.294795E-29
```

Among the native defects, the two relaxed states gave these values.

| State | E_defect − E_perfect (eV) | Far atoms' constant (V) | E_corr (eV) | E_f against the pure elements, at E_F = 0 (eV) |
|---|---|---|---|---|
| Ag-on-Na antisite at 0 | −15.659 | 0.000 | 0.000 | 2.11 |
| Na-on-Ag antisite at 0 | 15.655 | 0.000 | 0.000 | −2.12 |

The pair's cell lies −1653.1843 − (−1653.2323) = 0.048 eV from the perfect one, and its largest force ended at 0.018 eV/Å. The relaxation and the second sampling of k took 8 min of wall time on 60 CPU cores. Far apart the two are cheapest at charges 0 and 0, where they cost (−15.659) + (0.000) + (15.655) + (0.000) = −0.004 eV, counting each one's difference and its correction. Their binding energy is −0.004 − (0.048) = −0.05 ± 0.01 eV, where a positive value means that they attract. The error bar covers the k-points, the corrections and the three relaxations, and leaves out strain between images and the functional. An exchange adds and removes nothing, so the pair costs 0.05 eV under any conditions.

## The Cu-on-Na antisite with the Na-on-Cu antisite

The two sites are 4.36 Å apart in the perfect crystal. VASP printed this energy after each step of the relaxation, in eV, and then these last iterations.

```
   1 F= -.16513231E+04 E0= -.16513231E+04  d E =-.204417E-12
   1 F= -.16526203E+04 E0= -.16526203E+04  d E =-.165262E+04
   2 F= -.16530311E+04 E0= -.16530311E+04  d E =-.165303E+04
   3 F= -.16531169E+04 E0= -.16531169E+04  d E =-.165312E+04
   4 F= -.16531406E+04 E0= -.16531406E+04  d E =-.165314E+04
   5 F= -.16531464E+04 E0= -.16531464E+04  d E =-.165315E+04
   6 F= -.16531540E+04 E0= -.16531540E+04  d E =-.165315E+04
   7 F= -.16531571E+04 E0= -.16531571E+04  d E =-.165316E+04
   8 F= -.16531594E+04 E0= -.16531594E+04  d E =-.165316E+04
   9 F= -.16531521E+04 E0= -.16531521E+04  d E =-.165315E+04
  10 F= -.16531608E+04 E0= -.16531608E+04  d E =-.165316E+04
  11 F= -.16531595E+04 E0= -.16531595E+04  d E =-.165316E+04
  12 F= -.16531619E+04 E0= -.16531619E+04  d E =-.165316E+04
   1 F= -.16531626E+04 E0= -.16531626E+04  d E =-.228602E-30

       N       E                     dE             d eps       ncg     rms          rms(c)
DAV:   1    -0.165319873352E+04   -0.16532E+04   -0.49091E+00   855   0.416E+00    0.285E+00
DAV:   2    -0.165317412097E+04    0.24613E-01   -0.27629E-01  1005   0.177E+00    0.927E-01
DAV:   3    -0.165316316696E+04    0.10954E-01   -0.43847E-02  1020   0.657E-01    0.597E-01
DAV:   4    -0.165316171479E+04    0.14522E-02   -0.31042E-02  1065   0.627E-01    0.204E-01
DAV:   5    -0.165316267700E+04   -0.96220E-03   -0.11162E-02  1095   0.449E-01    0.349E-01
DAV:   6    -0.165316259389E+04    0.83108E-04   -0.89647E-04   690   0.195E-01
   1 F= -.16531626E+04 E0= -.16531626E+04  d E =-.228602E-30

  free  energy   TOTEN  =     -1653.16259389 eV
  energy  without entropy=    -1653.16259389  energy(sigma->0) =    -1653.16259389
```

With the other k-point the same atoms gave this.

```
   1 F= -.16531092E+04 E0= -.16531092E+04  d E =-.160346E-14
```

Among the native defects, the two relaxed states gave these values.

| State | E_defect − E_perfect (eV) | Far atoms' constant (V) | E_corr (eV) | E_f against the pure elements, at E_F = 0 (eV) |
|---|---|---|---|---|
| Cu-on-Na antisite at 0 | −4.920 | 0.000 | 0.000 | 2.34 |
| Na-on-Cu antisite at 0 | 5.021 | 0.000 | 0.000 | −2.24 |

The pair's cell lies −1653.1626 − (−1653.2323) = 0.070 eV from the perfect one, and its largest force ended at 0.024 eV/Å. The relaxation and the second sampling of k took 11 min of wall time on 60 CPU cores. Far apart the two are cheapest at charges 0 and 0, where they cost (−4.920) + (0.000) + (5.021) + (0.000) = 0.100 eV, counting each one's difference and its correction. Their binding energy is 0.100 − (0.070) = 0.03 ± 0.01 eV, where a positive value means that they attract. The error bar covers the k-points, the corrections and the three relaxations, and leaves out strain between images and the functional. An exchange adds and removes nothing, so the pair costs 0.07 eV under any conditions.

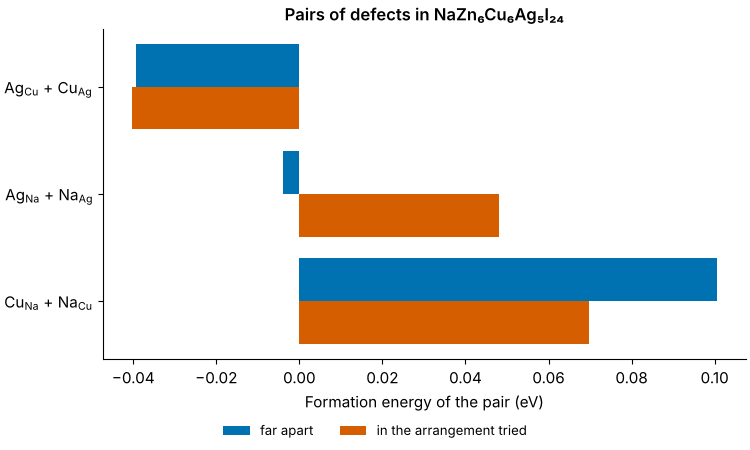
Each neutral pair's formation energy with its two defects far apart, and with the second on the nearest site of its kind to the first one's chosen site, which needn't be the closest pair in the crystal. The difference is their binding energy. A subscript is the site.

One arrangement of each pair was tried: the first defect on its chosen site, and the second on the nearest to that, which needn't be its own best. Another may bind more strongly.
